# Polymorphs under pressure: BaSrV3PbO9, polymorph F1

DFT here is VASP in r²SCAN+rVV10.

The nominal charges in BaSrV3PbO9 are Ba +2, Sr +2, V +4, Pb +2 and O -2.

## The polymorphs of BaSrV3PbO9 under pressure

Pressure favours the denser polymorph, since its free energy rises at a rate equal to its volume. All are counted from F1, which has the lowest free energy at 300 K among those calculated in DFT, though it need not have the lowest static energy. To first order, one that lies ΔF above it and differs in volume by ΔV overtakes it at P = −ΔF/ΔV, where one GPa times one Å³ is 6.2415 meV. The static energy ΔE gives a second estimate, without vibrations or the orderings' entropy.

No new runs are needed for this. A static energy is that of the polymorph's lowest state, as it was relaxed for the ranking in r²SCAN+rVV10 without a U and with spins started parallel, with no spin–orbit coupling, and a volume is the mean over its states by their shares at 300 K. The free energies are those of the polymorphs' ranking, which adds the learned potential's harmonic vibrations and the orderings' entropy to DFT's energies. A relaxation settles a volume only roughly, so a ΔV within a chosen 0.5%, here 0.058 Å³/atom, is taken to leave the crossing unresolved.

| polymorph | volume (Å³/atom) | ΔV (Å³/atom) | ΔF at 300 K (meV/atom) | static ΔE (meV/atom) | crossing at 300 K (GPa) | static crossing (GPa) |
| --- | --- | --- | --- | --- | --- | --- |
| F1 | 11.628 | 0.000 | 0.00 | 0.00 | — | — |
| S1677 | 12.963 | +1.335 | +42.95 | +37.94 | none | none |
| S1633 | 15.728 | +4.100 | +53.60 | +48.87 | none | none |
| S1632 | 17.251 | +5.623 | +57.15 | +52.58 | none | none |

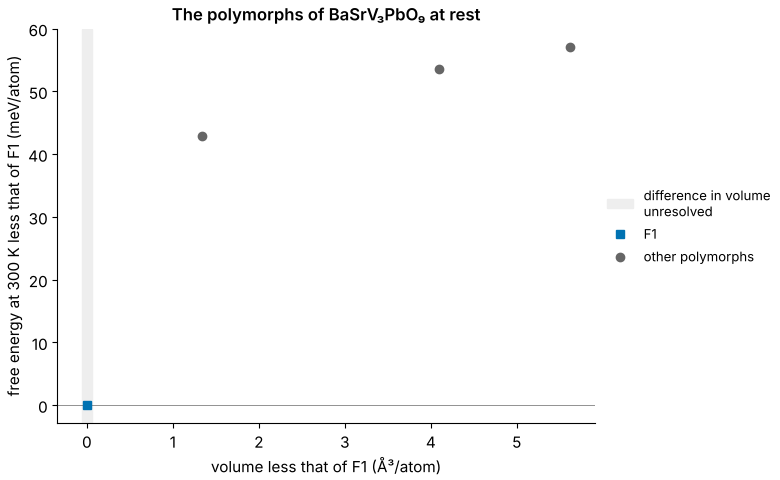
Each polymorph's free energy at 300 K against its static volume, both counted from those of F1. Pressure favours the points to the left.

First order neglects that two polymorphs may compress differently, so it holds only at a pressure that is small beside the bulk modulus. No polymorph that is more than 0.5% denser overtakes F1 at 300 K.

### How far to trust it

The thermal terms are the learned potential's and harmonic, which is poor for a polymorph with soft modes, and nothing here measures their error. The volumes are static ones at rest, so thermal expansion is left out. Only polymorphs that were calculated in DFT are compared, so a denser one that is high at rest would be missed, and so would decomposition into other compounds. The first-order comparison has no U, whose effect on that order wasn't calculated.

## Warnings and later runs

These are from the report's output for this calculation, and apply here too.

warning: There is no bulk modulus for F1, so how far first order holds is unknown.
